# Growing a film: the amorphous limit and substrates: BaSrMo3PbO9, polymorph F1

The nominal charges in BaSrMo3PbO9 are Ba +2, Sr +2, Mo +4, Pb +2 and O -2.

Five copies of S1, of 120 atoms each, were melted in the learned potential at 3200 K, which is superheated and no melting point, and held there for 8 ps. Each liquid was relaxed as it stood, and also cooled from 2400 to 640 K at 55 K/ps and then relaxed.

To melt it, the crystal was expanded and heated in steps. The slowest element's mean square displacement in each step, as the median of the five, and then in each held liquid over its second half:
```
1200 K  0.31 Å²
1600 K  0.29 Å²
2000 K  0.57 Å²
2500 K  2.03 Å²
3200 K  4.59 Å²
in the liquids: 5.4 7.7 3.9 6.1 9.8 Å²
```

Energies in meV/atom at 0 K. Strongest Bragg peak (S1 has 1.00; above 0.5 not counted as a glass). Share of the nominal anions bonded to another one.
```
melt  quench   E - E(S1)  V/V(S1)  Bragg peak  paired anions
   1  at once     +250.3     1.29        0.15           0.00
   2  at once     +229.7     1.25        0.12           0.00
   3  at once     +223.0     1.24        0.11           0.00
   4  at once     +199.9     1.25        0.15           0.00
   5  at once     +196.9     1.26        0.12           0.00
   1  cooled      +129.7     1.40        0.13           0.00
   2  cooled      +113.9     1.33        0.20           0.00
   3  cooled      +130.3     1.34        0.13           0.00
   4  cooled      +144.7     1.36        0.12           0.00
   5  cooled      +134.4     1.37        0.12           0.00
at once: 5 glasses, lowest +196.9, mean +220.0, standard deviation 22.1
cooled: 5 glasses, lowest +113.9, mean +130.6, standard deviation 11.1
```

The samples are small and were cooled in picoseconds, so a real amorphous film would lie lower, and the limit is an upper bound. The standard deviation is between melts, and leaves out the error of the potential. Only lattices were compared, with nothing calculated of the interface or of reactions at it. Matches in large cells often arise by chance. The potential's own check rates its energies of these glasses as unusually uncertain.

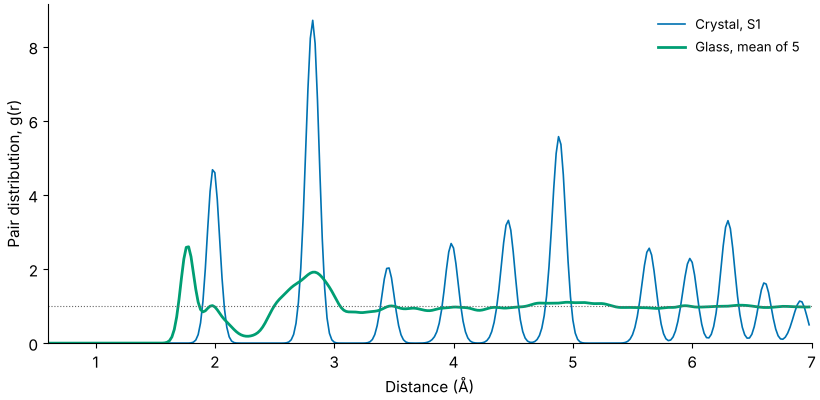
The pair distribution of all atoms in S1 and in the cooled glasses, broadened by 0.05 Å.

Each close polymorph's matches follow. Planes are indexed in the conventional cell on the first line, and a positive strain stretches the film.

```
F1: Pm-3m, a b c 3.996 3.996 3.996, angles 90.0 90.0 90.0, from DFT, at this ordering's positions with shared sites taken as one
substrate  face        film plane  cells, film:substrate  area (Å²)  film's strains (%)
GaAs       (0 0 1)     (1 0 0)                       1:1       16.0  -0.03 -0.03
Ge         (0 0 1)     (1 0 0)                       1:1       16.0  +0.06 +0.06
KTaO3      (0 0 1)     (1 0 0)                       1:1       15.9  -0.35 -0.35
LiF        (0 0 1)     (1 0 0)                       1:2       15.8  -0.47 -0.47
NaCl       (0 0 1)     (1 0 0)                       1:1       15.4  -1.77 -1.77
SrTiO3     (0 0 1)     (1 0 0)                       1:1       15.2  -2.47 -2.47
substrates that match: 10 of 29, the first 6 shown
```

```
F2: P-1, a b c 7.013 7.432 7.479, angles 98.9 92.1 92.7, from DFT, at this ordering's positions with shared sites taken as one
substrate  face        film plane  cells, film:substrate  area (Å²)  film's strains (%)
Pt         (1 1 1)     (1 0 0)                       1:8       53.5  -0.67 -1.99
KTaO3      (1 1 1)     (1 0 0)                       2:4      109.9  +0.68 -0.66
ZnO        (0 0 0 1)   (1 0 0)                      2:12      108.5  +0.05 -1.28
SrTiO3     (1 1 1)     (1 0 0)                       2:4      105.2  -1.47 -2.78
MgAl2O4    (1 1 1)     (1 0 0)                       2:4      112.6  +1.95 +0.59
substrates that match: 5 of 29
```

Those substrates' conventional cells, in Å, as relaxed in r²SCAN+rVV10:
```
GaAs     F-43m     5.649 5.649 5.649
Ge       Fd-3m     5.654 5.654 5.654
KTaO3    Pm-3m     3.982 3.982 3.982
LiF      Fm-3m     3.977 3.977 3.977
NaCl     Fm-3m     5.551 5.551 5.551
SrTiO3   Pm-3m     3.897 3.897 3.897
Pt       Fm-3m     3.929 3.929 3.929
ZnO      P6_3mc    3.231 3.231 5.201
MgAl2O4  Fd-3m     8.064 8.064 8.064
```
